# Isotope shifts of the vibrations: Tl2GaRhF6, polymorph S1

The nominal charges in Tl2GaRhF6 are Tl +1, Ga +1, Rh +3 and F -1.

The modes are from r²SCAN+rVV10, in our DFT code.

Changing an isotope changes the masses and leaves the force constants alone, so the shifts show which atoms each line belongs to. The dynamical matrix was built again from the force constants that were calculated for the vibrations at Γ, with each of the elements below in turn given another mass, and modes were paired by the overlap of their eigenvectors. A star marks a pair whose squared overlap is under 0.7, where the new mass mixes neighbouring modes and the shift means little. The masses are physical constants.

| Element | Usual mass (amu) | Substituted mass (amu) |
| --- | --- | --- |
| Ga | 69.723 | 70.925 |

| cm⁻¹ | Symmetry | Ga's share (%), and shift with ⁷¹Ga (cm⁻¹) |
| --- | --- | --- |
| 24.3 | Au | 5, -0.01 |
| 24.5 | Ag | 0, 0.00 |
| 27.7 | Au | 8, -0.02 |
| 34.0 | Au | 4, -0.01 |
| 34.3 | Ag | 0, 0.00 |
| 37.5 | Ag | 0, 0.00 |
| 40.4 | Ag | 0, 0.00 |
| 40.4 | Au | 8, -0.03 |
| 41.4 | Au | 8, -0.03 |
| 44.5 | Au | 7, -0.03 |
| 44.6 | Ag | 0, 0.00 |
| 47.2 | Ag | 0, 0.00 |
| 52.5 | Au | 8, -0.03 |
| 54.2 | Ag | 0, 0.00 |
| 56.2 | Ag | 0, 0.00 |
| 57.5 | Au | 5, -0.02 |
| 60.1 | Au | 6, -0.03 |
| 62.4 | Ag | 0, 0.00 |
| 66.5 | Ag | 0, 0.00 |
| 70.1 | Au | 16, -0.09 |
| 75.1 | Ag | 0, 0.00 |
| 76.7 | Au | 22, -0.14 |
| 77.7 | Ag | 0, 0.00 |
| 80.0 | Ag | 0, 0.00 |
| 81.7 | Au | 16, -0.11 |
| 91.2 | Au | 22, -0.17 |
| 93.1 | Au | 28, -0.22 |
| 97.5 | Ag | 0, 0.00 |
| 98.0 | Au | 25, -0.21 |
| 106.0 | Au | 21, -0.19 |
| 106.1 | Ag | 0, 0.00 |
| 110.2 | Au | 31, -0.29 |
| 116.3 | Ag | 0, 0.00 |
| 118.2 | Au | 32, -0.33 |
| 122.9 | Ag | 0, 0.00 |
| 124.4 | Ag | 0, 0.00 |
| 124.7 | Au | 37, -0.39 |
| 127.5 | Au | 32, -0.35 |
| 131.7 | Ag | 0, 0.00 |
| 140.2 | Ag | 0, 0.00 |
| 140.5 | Au | 15, -0.18 |
| 141.5 | Ag | 0, 0.00 |
| 153.2 | Ag | 0, 0.00 |
| 155.4 | Au | 3, -0.04 |
| 163.4 | Au | 27, -0.39 |
| 166.2 | Au | 8, -0.11 |
| 168.1 | Ag | 0, 0.00 |
| 172.4 | Ag | 0, 0.00 |
| 174.2 | Au | 13, -0.19 |
| 177.0 | Au | 7, -0.11 |
| 187.0 | Au | 8, -0.12 |
| 189.4 | Ag | 0, 0.00 |
| 191.5 | Au | 13, -0.22 |
| 194.1 | Au | 8, -0.12 |
| 202.8 | Au | 11, -0.20 |
| 208.0 | Ag | 0, 0.00 |
| 208.9 | Au | 6, -0.11 |
| 210.5 | Au | 18, -0.33 |
| 217.6 | Au | 17, -0.32 |
| 222.9 | Ag | 0, 0.00 |
| 224.5 | Au | 32, -0.62 |
| 227.6 | Au | 13, -0.26 |
| 228.7 | Ag | 0, 0.00 |
| 233.4 | Au | 18, -0.36 |
| 234.6 | Ag | 0, 0.00 |
| 240.6 | Ag | 0, 0.00 |
| 243.5 | Ag | 0, 0.00 |
| 246.6 | Au | 26, -0.55 |
| 248.8 | Au | 20, -0.42 |
| 255.6 | Ag | 0, 0.00 |
| 257.0 | Ag | 0, 0.00 |
| 258.4 | Au | 26, -0.58 |
| 260.6 | Au | 32, -0.69 |
| 264.5 | Au | 30, -0.68 |
| 267.0 | Ag | 0, 0.00 |
| 268.4 | Au | 30, -0.68 |
| 270.1 | Ag | 0, 0.00 |
| 275.8 | Au | 31, -0.73 |
| 276.2 | Ag | 0, 0.00 |
| 283.8 | Au | 32, -0.77 |
| 295.4 | Au | 23, -0.57 |
| 297.0 | Ag | 0, 0.00 |
| 304.6 | Au | 24, -0.63 |
| 310.8 | Au | 23, -0.60 |
| 313.8 | Ag | 0, 0.00 |
| 315.4 | Ag | 0, 0.00 |
| 321.6 | Ag | 0, 0.00 |
| 327.5 | Ag | 0, 0.00 |
| 336.4 | Ag | 0, 0.00 |
| 342.8 | Ag | 0, 0.00 |
| 360.9 | Au | 23, -0.72 |
| 362.7 | Ag | 0, 0.00 |
| 367.9 | Au | 14, -0.44 |
| 372.3 | Ag | 0, 0.00 |
| 379.9 | Au | 15, -0.47 |
| 390.6 | Ag | 0, 0.00 |
| 392.1 | Au | 30, -1.01 |
| 399.7 | Au | 22, -0.75 |
| 425.4 | Ag | 0, 0.00 |
| 434.1 | Au | 22, -0.82 |
| 438.2 | Ag | 0, 0.00 |
| 448.8 | Ag | 0, 0.00 |
| 459.2 | Ag | 0, 0.00 |
| 466.4 | Au | 22, -0.89 |
| 468.0 | Au | 11, -0.41 |
| 476.8 | Au | 27, -1.07 |
| 494.8 | Au | 14, -0.59 |
| 502.4 | Au | 7, -0.31 |
| 512.9 | Au | 13, -0.61 |
| 514.7 | Ag | 0, 0.00 |
| 515.7 | Au | 24, -0.98 |
| 536.5 | Ag | 0, 0.00 |
| 537.5 | Au | 20, -0.96 |
| 541.3 | Au | 21, -0.93 |
| 551.6 | Au | 28, -1.32 |
| 567.6 | Ag | 0, 0.00 |
| 574.6 | Ag | 0, 0.00 |

For a small change of mass, or a mode that the element dominates, and unless the mode mixes with a near one of its own symmetry, a shift is close to ω[√(1 − s(1 − m/m′)) − 1], where m and m′ are the two masses and s is the element's share of the kinetic energy. That is exact for a diatomic molecule, and for any mode to first order in the change of mass. For the mode at 552 cm⁻¹ (Au) with ⁷¹Ga that is 551.6 × [√(1 − 0.283 × 0.0169) − 1] = -1.33 cm⁻¹, against -1.32 from the whole matrix. The shifts are harmonic, and leave out the change of volume and the disorder of a mixture of isotopes.

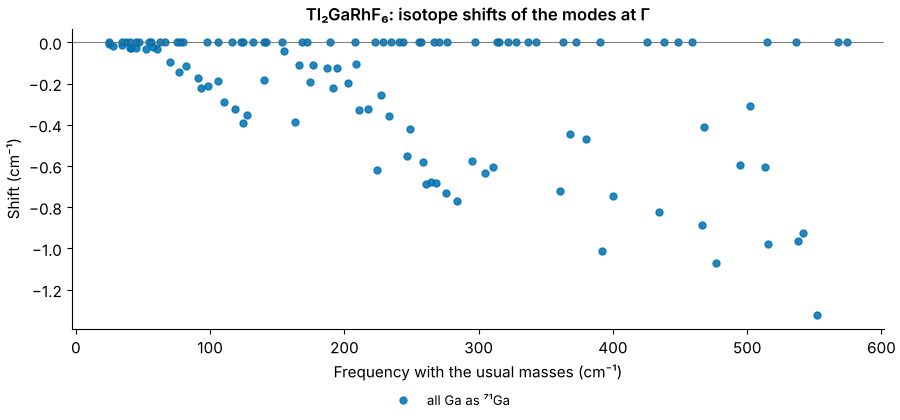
How far each real mode at Γ of polymorph S1 of Tl2GaRhF6 moves when all atoms of one element are given another isotope's mass.
